# Inelastic neutron scattering: MoXeO3, polymorph S227

The nominal charges in MoXeO3 are Mo +4, Xe +2 and O -2.

The phonons here are calculated in the learned interatomic potential that was used for the structure search.

A neutron that creates a phonon loses that phonon's energy, so the scattering at each momentum transfer Q maps the spectrum. For one mode of angular frequency ω and eigenvector e, the strength is |Σ b·exp(−Q·U·Q/2)·(Q·e)/√m|²·(n + 1)·ħ/(2ω). Σ runs over the primitive cell's N atoms, b is the natural element's coherent scattering length in pymatgen's table, U the atom's mean square displacement, m its mass and n the mode's occupation. The dynamical matrix is taken at Q with the atoms' positions in its phases, so e already holds the phase factor through which the atoms interfere. S(Q, E) is the sum of the strengths in an energy bin, averaged over the directions of Q, and divided by N and by the bin's width. Modes under 0.1 THz are left out.

## Polymorph S227

The phonons are the learned potential's, from a supercell of 1840 atoms. In each of 40 shells of Q, 0.25 1/Å thick, 100 vectors were drawn at random. The table gives S(Q, E) in thousandths of fm² per meV and atom, averaged over ranges of Q in 1/Å. Empty rows are skipped. Below the optical modes the scattering comes from few of the vectors, and is the least sure. Warming fills the low modes, but its thermal factor also weakens every one-phonon line, so the warm spectrum can lie under the cold one at high energies.

| Energy (meV) | 20 K, Q 0 to 2 | 20 K, Q 2 to 4 | 20 K, Q 4 to 6 | 20 K, Q 6 to 8 | 20 K, Q 8 to 10 | 300 K, Q 2 to 10 |
| --- | --- | --- | --- | --- | --- | --- |
| 0.0 to 2.6 | 11.1 | 51.4 | 144.7 | 226.0 | 320.1 | 510.0 |
| 2.6 to 5.2 | 6.5 | 50.5 | 133.3 | 210.3 | 299.8 | 268.2 |
| 5.2 to 7.8 | 5.0 | 49.6 | 125.3 | 216.0 | 305.4 | 273.2 |
| 7.8 to 10.5 | 3.0 | 34.3 | 93.3 | 153.8 | 207.7 | 190.0 |
| 10.5 to 13.1 | 3.1 | 32.9 | 85.6 | 155.2 | 214.8 | 162.0 |
| 13.1 to 15.7 | 2.3 | 22.1 | 64.8 | 102.7 | 141.0 | 94.2 |
| 15.7 to 18.3 | 1.8 | 19.1 | 53.1 | 90.9 | 117.7 | 71.4 |
| 18.3 to 20.9 | 1.4 | 14.6 | 39.6 | 70.8 | 89.0 | 48.9 |
| 20.9 to 23.5 | 0.8 | 8.8 | 23.8 | 40.7 | 56.3 | 26.1 |
| 23.5 to 26.2 | 2.0 | 15.5 | 40.6 | 66.2 | 100.6 | 39.5 |
| 26.2 to 28.8 | 1.7 | 15.5 | 38.5 | 63.4 | 92.7 | 37.0 |
| 28.8 to 31.4 | 1.8 | 13.5 | 35.8 | 59.3 | 88.8 | 33.8 |
| 31.4 to 34.0 | 1.2 | 11.9 | 30.0 | 52.7 | 74.7 | 28.8 |
| 34.0 to 36.6 | 1.0 | 6.8 | 18.1 | 28.6 | 42.0 | 15.3 |
| 36.6 to 39.2 | 1.4 | 10.2 | 26.8 | 45.4 | 65.8 | 23.7 |
| 39.2 to 41.9 | 1.7 | 9.8 | 25.2 | 44.9 | 64.2 | 22.2 |
| 41.9 to 44.5 | 1.6 | 9.5 | 21.9 | 38.9 | 57.3 | 18.6 |
| 44.5 to 47.1 | 2.0 | 11.7 | 28.6 | 51.9 | 70.1 | 22.0 |
| 47.1 to 49.7 | 2.7 | 13.1 | 30.9 | 57.8 | 81.5 | 25.5 |
| 49.7 to 52.3 | 1.8 | 6.5 | 16.9 | 29.7 | 44.3 | 13.7 |
| 52.3 to 54.9 | 0.5 | 2.9 | 7.6 | 12.4 | 19.8 | 6.6 |
| 54.9 to 57.6 | 0.0 | 0.1 | 0.2 | 0.6 | 0.7 | 0.2 |
| 81.1 to 83.7 | 0.2 | 1.5 | 3.3 | 5.5 | 9.7 | 3.1 |
| 83.7 to 86.3 | 0.1 | 0.9 | 2.1 | 3.7 | 6.4 | 2.0 |
| 86.3 to 89.0 | 0.1 | 0.8 | 1.8 | 3.3 | 5.5 | 1.7 |
| 89.0 to 91.6 | 0.1 | 0.6 | 1.7 | 2.5 | 4.2 | 1.4 |
| 91.6 to 94.2 | 0.1 | 0.6 | 1.3 | 3.5 | 4.6 | 1.5 |
| 94.2 to 96.8 | 0.1 | 1.0 | 2.8 | 4.8 | 6.9 | 2.3 |
| 96.8 to 99.4 | 0.2 | 1.8 | 4.7 | 9.1 | 12.7 | 4.1 |
| 99.4 to 102.0 | 0.1 | 0.9 | 2.7 | 3.8 | 6.2 | 2.0 |
| 102.0 to 104.7 | 0.2 | 1.5 | 3.7 | 5.7 | 9.7 | 3.0 |
| 104.7 to 107.3 | 0.1 | 0.4 | 0.9 | 1.6 | 2.8 | 0.8 |
| 107.3 to 109.9 | 0.2 | 1.4 | 3.5 | 6.3 | 9.9 | 2.9 |
| 109.9 to 112.5 | 0.3 | 2.7 | 6.4 | 11.8 | 16.5 | 4.9 |
| 112.5 to 115.1 | 0.0 | 0.2 | 0.4 | 0.7 | 1.6 | 0.4 |
| 115.1 to 117.7 | 0.1 | 0.9 | 2.3 | 3.8 | 5.6 | 1.8 |
| 117.7 to 120.4 | 0.4 | 2.9 | 6.2 | 12.9 | 16.8 | 5.2 |
| 120.4 to 123.0 | 0.2 | 1.2 | 2.5 | 4.3 | 6.3 | 1.9 |
| 123.0 to 125.6 | 0.3 | 0.9 | 2.2 | 4.7 | 6.0 | 1.9 |
| 125.6 to 128.2 | 1.5 | 5.5 | 13.0 | 24.7 | 35.3 | 10.1 |
| 128.2 to 130.8 | 0.0 | 0.1 | 0.2 | 0.2 | 0.4 | 0.1 |

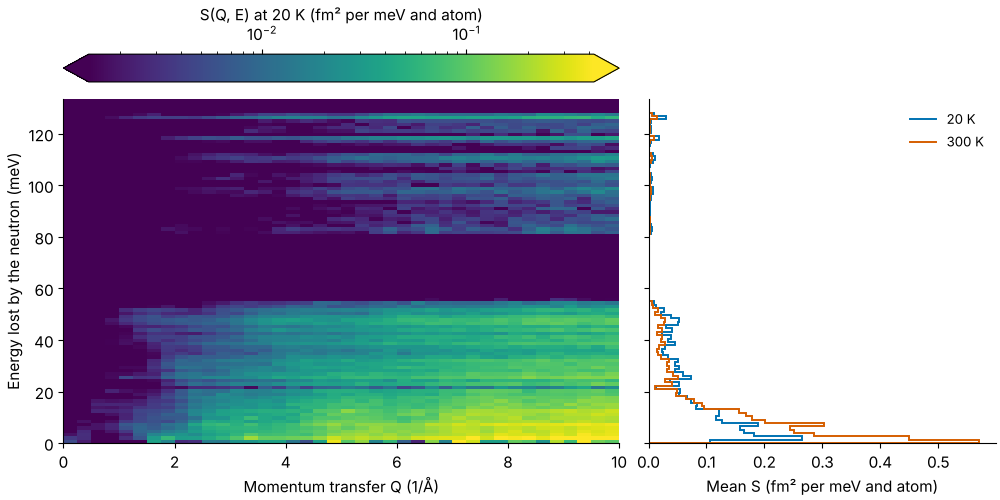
The coherent one-phonon scattering by a powder of S227 at 20 K (left, on a logarithmic scale), and its mean over Q from 2 to 10 1/Å at two temperatures (right). The speckle comes from sampling 100 vectors in each shell of Q.

These are the peaks of the mean spectrum at 20 K. A peak is a bin, 1.31 meV wide, that stands over three combined standard errors above the dip between it and any higher one. The search starts after the first bin that lies wholly above 0.1 THz, and at most the ten highest are listed. The spectrum is highest at 2.0 meV, with S = 0.2648 ±0.0071, but that bin doesn't pass this test, so the table omits it.

| Energy (meV) | THz | S (fm² per meV and atom) | Standard error of S over ten batches of directions |
| --- | --- | --- | --- |
| 7.2 | 1.74 | 0.1896 | ±0.0065 |
| 22.9 | 5.54 | 0.0521 | ±0.0012 |
| 25.5 | 6.17 | 0.0739 | ±0.0016 |
| 29.4 | 7.12 | 0.0523 | ±0.0014 |
| 32.1 | 7.75 | 0.0517 | ±0.0008 |
| 38.6 | 9.33 | 0.0450 | ±0.0010 |
| 41.2 | 9.96 | 0.0383 | ±0.0006 |
| 43.8 | 10.60 | 0.0400 | ±0.0008 |
| 47.8 | 11.55 | 0.0524 | ±0.0011 |
| 126.2 | 30.53 | 0.0299 | ±0.0005 |

## Limits

As a test, six supercells were drawn from the harmonic phonons' own distribution of displacements, with zero-point motion. This is the rms force that the harmonic constants miss in them, as a share of the whole, at the first of 100, 300 and 600 K where it passes 40%. The test's supercell is smaller than the phonons', and has harmonic constants of its own. A large share need not shift an element's mean frequency much.

| T (K) | All atoms of S227 | O | Mo | Xe |
| --- | --- | --- | --- | --- |
| 300 | 29% | 29% | 28% | 54% |
| 600 | 46% | 48% | 41% | 73% |

The bars cover the sampling alone. Incoherent scattering, absorption, scattering by several phonons and the modes' widths are left out, as is which Q and E an instrument can reach. With the force constants interpolated between the supercell's own wave vectors, S227 has imaginary modes down to 0.35i THz, which are left out of any sum that meets them. At q = (1/2, 0, 0) in the conventional cell's reciprocal axes, interpolation gives 0.35i THz, and a supercell that holds that wave vector gives 0.21 THz. So that mode is an artefact of the interpolation. False softness tends to overstate the atoms' thermal motion, and makes other values that hang on the lowest modes less sure. In S227 46% of the rms force at 600 K isn't harmonic, so its values at that temperature and above are rough. For Xe in S227 54% of the rms force isn't harmonic at 300 K, so that element's motion is rough from there. No separate long-range electric term is added to the phonons, so the splitting of longitudinal from transverse optical modes is missing at Γ and rough near it.
